# Infrared spectrum and reflectivity: Zr5Po4F12, polymorph S2

The nominal charges in Zr5Po4F12 are Zr +4, Po -2 and F -1.

## The lines

A vibration absorbs infrared light if it moves charge. Its dipole p is the sum over the atoms of the Born charge times the mass-weighted eigenvector over the root of the mass. The modes are from r²SCAN+rVV10 and the Born charges from r²SCAN, both in our DFT code. A line's strength, averaged over directions, is 974.88 |p|² in km/mol of cells, with p in e/√amu. For the strongest, at 475 cm⁻¹ (A), that is 974.88 × 4.13563 = 4031.7 km/mol, or 2015.9 for each of the cell's 2 formula units.

| cm⁻¹ | µm | Symmetry | Strength (km/mol per formula unit) | Share of all (%) | Share along x, y, z (%) | Kinetic energy and motion |
| --- | --- | --- | --- | --- | --- | --- |
| 33.7 | 296.4 | A | 71.0 | 0.6 | 100 0 0 | Po 84% |
| 36.4 | 274.7 | A | 1.20 | 0.0 | 52 0 48 | Po 56%, Zr 30% |
| 38.9 | 257.3 | A | 61.6 | 0.5 | 100 0 0 | Po 69%, Zr 24% |
| 42.0 | 237.9 | A | 6.71 | 0.1 | 29 32 39 | Po 75%, Zr 16% |
| 45.5 | 219.7 | A | 0.682 | 0.0 | 7 6 87 | Po 78% |
| 56.0 | 178.5 | A | 27.0 | 0.2 | 100 0 0 | Po 66%, Zr 24% |
| 56.7 | 176.5 | A | 16.8 | 0.1 | 96 1 3 | Po 87% |
| 57.6 | 173.7 | A | 5.67 | 0.0 | 22 6 72 | Po 89% |
| 59.3 | 168.5 | A | 24.6 | 0.2 | 98 0 2 | Po 72%, Zr 23% |
| 64.5 | 155.0 | A | 1.44 | 0.0 | 60 35 5 | Po 83% |
| 66.9 | 149.4 | A | 4.70 | 0.0 | 93 0 7 | Po 79%, Zr 17% |
| 68.2 | 146.6 | A | 1.65 | 0.0 | 7 1 92 | Po 68%, Zr 24% |
| 70.2 | 142.5 | A | 4.32 | 0.0 | 31 1 67 | Po 73%, Zr 21% |
| 70.8 | 141.3 | A | 1.22 | 0.0 | 98 1 1 | Po 79% |
| 74.7 | 134.0 | A | 7.05 | 0.1 | 25 4 71 | Po 89% |
| 75.5 | 132.5 | A | 10.4 | 0.1 | 93 0 7 | Po 80%, Zr 15% |
| 79.3 | 126.1 | A | 9.02 | 0.1 | 20 9 71 | Po 86% |
| 80.6 | 124.1 | A | 23.4 | 0.2 | 99 0 1 | Po 45%, Zr 41% |
| 84.0 | 119.1 | A | 1.05 | 0.0 | 52 2 45 | Po 94% |
| 86.1 | 116.1 | A | 1.27 | 0.0 | 58 5 37 | Po 69%, Zr 25% |
| 87.3 | 114.5 | A | 1.21 | 0.0 | 7 0 92 | Po 75%, Zr 19% |
| 88.1 | 113.5 | A | 0.700 | 0.0 | 99 0 1 | Po 83% |
| 91.3 | 109.5 | A | 1.24 | 0.0 | 91 0 9 | Po 55%, Zr 33% |
| 92.1 | 108.6 | A | 7.78 | 0.1 | 1 4 94 | Po 75% |
| 95.2 | 105.0 | A | 14.4 | 0.1 | 100 0 0 | Zr 58%, Po 21%, F 20% |
| 99.8 | 100.2 | A | 0.0886 | 0.0 | 24 1 75 | Po 74% |
| 103.2 | 96.9 | A | 6.46 | 0.1 | 0 2 97 | F 45%, Po 37%, Zr 18% |
| 109.9 | 91.0 | A | 5.88 | 0.0 | 2 0 98 | F 46%, Po 33%, Zr 20% |
| 114.1 | 87.7 | A | 2.91 | 0.0 | 99 0 1 | Zr 57%, F 31% |
| 114.6 | 87.3 | A | 5.03 | 0.0 | 0 0 100 | F 63%, Zr 22% |
| 117.4 | 85.1 | A | 34.7 | 0.3 | 99 0 1 | Zr 59%, F 26% |
| 121.4 | 82.4 | A | 19.4 | 0.2 | 2 4 93 | F 58%, Zr 25%, Po 17% |
| 125.2 | 79.8 | A | 120 | 1.0 | 4 2 93 | F 80% |
| 125.9 | 79.5 | A | 525 | 4.4 | 100 0 0 | Zr 76%, Po 20% |
| 134.1 | 74.6 | A | 175 | 1.5 | 0 7 93 | F 49%, Zr 39% |
| 141.4 | 70.7 | A | 11.3 | 0.1 | 2 93 6 | Zr 50%, F 38% |
| 142.1 | 70.4 | A | 11.4 | 0.1 | 0 13 87 | Zr 51%, F 41% |
| 143.4 | 69.8 | A | 9.52 | 0.1 | 0 80 20 | Zr 53%, F 34% |
| 144.8 | 69.0 | A | 2.43 | 0.0 | 3 9 87 | Zr 67%, F 26% |
| 145.8 | 68.6 | A | 40.4 | 0.3 | 7 10 83 | F 62%, Zr 32% |
| 152.4 | 65.6 | A | 17.3 | 0.1 | 67 16 17 | Zr 67%, F 26% |
| 155.8 | 64.2 | A | 40.4 | 0.3 | 0 22 77 | Zr 50%, F 35% |
| 156.6 | 63.9 | A | 10.3 | 0.1 | 0 10 90 | F 65%, Zr 28% |
| 160.0 | 62.5 | A | 24.2 | 0.2 | 21 16 63 | Zr 63%, F 29% |
| 161.2 | 62.1 | A | 32.5 | 0.3 | 28 8 63 | Zr 58%, F 33% |
| 163.6 | 61.1 | A | 14.4 | 0.1 | 4 42 54 | F 72%, Zr 24% |
| 168.7 | 59.3 | A | 81.8 | 0.7 | 0 10 90 | F 61%, Zr 34% |
| 175.7 | 56.9 | A | 14.2 | 0.1 | 12 35 53 | F 59%, Zr 38% |
| 176.8 | 56.6 | A | 18.2 | 0.2 | 93 3 5 | F 53%, Zr 46% |
| 180.2 | 55.5 | A | 59.4 | 0.5 | 3 48 49 | F 70%, Zr 26% |
| 181.0 | 55.3 | A | 61.8 | 0.5 | 99 1 0 | F 56%, Zr 42% |
| 184.8 | 54.1 | A | 12.1 | 0.1 | 5 21 75 | Zr 49%, F 36%, Po 15% |
| 190.7 | 52.4 | A | 80.3 | 0.7 | 91 0 8 | F 67%, Zr 31% |
| 191.3 | 52.3 | A | 62.2 | 0.5 | 64 13 23 | F 80%, Zr 18% |
| 192.9 | 51.8 | A | 45.0 | 0.4 | 2 1 97 | Zr 49%, F 44% |
| 195.7 | 51.1 | A | 101 | 0.9 | 32 33 35 | F 62%, Zr 34% |
| 197.1 | 50.7 | A | 257 | 2.2 | 98 0 1 | F 82%, Zr 17% |
| 198.2 | 50.4 | A | 68.7 | 0.6 | 99 0 0 | F 82%, Zr 18% |
| 199.4 | 50.2 | A | 8.04 | 0.1 | 2 84 13 | Zr 55%, F 39% |
| 203.0 | 49.3 | A | 0.893 | 0.0 | 63 20 17 | F 54%, Zr 42% |
| 211.1 | 47.4 | A | 87.3 | 0.7 | 31 0 69 | F 70%, Zr 28% |
| 211.2 | 47.3 | A | 154 | 1.3 | 95 1 5 | F 61%, Zr 38% |
| 214.2 | 46.7 | A | 40.2 | 0.3 | 10 68 22 | F 73%, Zr 25% |
| 221.5 | 45.1 | A | 29.4 | 0.2 | 0 98 2 | F 78%, Zr 21% |
| 227.7 | 43.9 | A | 46.3 | 0.4 | 1 4 96 | F 81%, Zr 18% |
| 233.3 | 42.9 | A | 40.1 | 0.3 | 97 1 2 | F 87% |
| 237.2 | 42.2 | A | 70.4 | 0.6 | 98 1 0 | F 76%, Zr 24% |
| 240.0 | 41.7 | A | 10.3 | 0.1 | 0 88 12 | F 67%, Zr 33% |
| 243.8 | 41.0 | A | 78.0 | 0.7 | 0 100 0 | F 73%, Zr 27% |
| 245.4 | 40.8 | A | 194 | 1.6 | 1 70 29 | F 74%, Zr 25% |
| 245.5 | 40.7 | A | 60.0 | 0.5 | 90 6 4 | F 80%, Zr 20%; stretches Zr–F |
| 249.2 | 40.1 | A | 257 | 2.2 | 98 2 0 | F 78%, Zr 21%; stretches Zr–F |
| 261.6 | 38.2 | A | 29.9 | 0.3 | 25 73 2 | F 71%, Zr 29% |
| 263.8 | 37.9 | A | 68.2 | 0.6 | 9 88 3 | F 77%, Zr 22% |
| 267.4 | 37.4 | A | 53.5 | 0.4 | 0 1 99 | F 87% |
| 272.0 | 36.8 | A | 81.1 | 0.7 | 97 2 1 | F 70%, Zr 30% |
| 276.6 | 36.2 | A | 41.0 | 0.3 | 3 96 0 | F 75%, Zr 25% |
| 278.4 | 35.9 | A | 70.9 | 0.6 | 38 62 0 | F 83%, Zr 17% |
| 286.5 | 34.9 | A | 87.5 | 0.7 | 0 7 93 | F 83%, Zr 16%; stretches Zr–F |
| 291.3 | 34.3 | A | 45.9 | 0.4 | 0 99 0 | F 86% |
| 295.9 | 33.8 | A | 55.6 | 0.5 | 99 0 1 | F 84%, Zr 15% |
| 299.1 | 33.4 | A | 249 | 2.1 | 0 1 99 | F 81%, Zr 19% |
| 310.8 | 32.2 | A | 44.7 | 0.4 | 0 90 10 | F 84%, Zr 16% |
| 313.7 | 31.9 | A | 51.2 | 0.4 | 0 78 22 | F 80%, Zr 19% |
| 317.1 | 31.5 | A | 342 | 2.9 | 0 58 41 | F 82%, Zr 18% |
| 317.9 | 31.5 | A | 78.5 | 0.7 | 16 51 33 | F 82%, Zr 18%; stretches Zr–F |
| 325.3 | 30.7 | A | 6.55 | 0.1 | 0 78 21 | F 83%, Zr 17% |
| 330.1 | 30.3 | A | 15.7 | 0.1 | 23 1 75 | F 72%, Zr 27% |
| 333.3 | 30.0 | A | 47.7 | 0.4 | 99 1 0 | F 92%; stretches Zr–F |
| 335.4 | 29.8 | A | 23.6 | 0.2 | 15 7 78 | F 82%, Zr 18% |
| 344.4 | 29.0 | A | 74.8 | 0.6 | 96 2 2 | F 93%; stretches Zr–F |
| 344.9 | 29.0 | A | 161 | 1.3 | 0 45 55 | F 88%; stretches Zr–F |
| 351.2 | 28.5 | A | 38.3 | 0.3 | 3 37 60 | F 61%, Zr 39% |
| 360.3 | 27.8 | A | 162 | 1.4 | 0 17 83 | F 78%, Zr 21%; stretches Zr–F |
| 374.6 | 26.7 | A | 54.5 | 0.5 | 100 0 0 | F 91%; stretches Zr–F |
| 378.5 | 26.4 | A | 80.6 | 0.7 | 48 4 48 | F 92%; stretches Zr–F |
| 378.9 | 26.4 | A | 136 | 1.1 | 10 9 81 | F 88%; stretches Zr–F |
| 387.9 | 25.8 | A | 5.75 | 0.0 | 4 34 61 | F 59%, Zr 41% |
| 406.1 | 24.6 | A | 22.7 | 0.2 | 95 5 0 | F 97%; stretches Zr–F |
| 409.8 | 24.4 | A | 59.0 | 0.5 | 1 74 25 | F 62%, Zr 38%; stretches Zr–F |
| 413.0 | 24.2 | A | 65.8 | 0.6 | 99 1 0 | F 90%; stretches Zr–F |
| 416.6 | 24.0 | A | 3.87 | 0.0 | 51 49 0 | F 94%; stretches Zr–F |
| 423.9 | 23.6 | A | 342 | 2.9 | 0 81 19 | F 71%, Zr 29%; stretches Zr–F |
| 435.2 | 23.0 | A | 223 | 1.9 | 0 86 14 | F 88%; stretches Zr–F |
| 442.5 | 22.6 | A | 68.2 | 0.6 | 84 5 11 | F 84%, Zr 16%; stretches Zr–F |
| 450.5 | 22.2 | A | 80.5 | 0.7 | 38 34 28 | F 93%; stretches Zr–F |
| 452.8 | 22.1 | A | 271 | 2.3 | 0 82 18 | F 87%; stretches Zr–F |
| 463.2 | 21.6 | A | 53.0 | 0.4 | 58 0 42 | F 87%; stretches Zr–F |
| 474.5 | 21.1 | A | 116 | 1.0 | 45 0 54 | F 92%; stretches Zr–F |
| 475.4 | 21.0 | A | 2016 | 16.9 | 0 0 100 | F 79%, Zr 21%; stretches Zr–F |
| 492.7 | 20.3 | A | 361 | 3.0 | 98 1 1 | F 89%; stretches Zr–F |
| 495.2 | 20.2 | A | 156 | 1.3 | 57 41 2 | F 85%, Zr 15%; stretches Zr–F |
| 498.2 | 20.1 | A | 864 | 7.3 | 100 0 0 | F 91%; stretches Zr–F |
| 504.4 | 19.8 | A | 2.10 | 0.0 | 3 67 30 | F 92%; stretches Zr–F |
| 505.2 | 19.8 | A | 259 | 2.2 | 0 1 99 | F 92%; stretches Zr–F |
| 506.2 | 19.8 | A | 667 | 5.6 | 0 3 97 | F 91%; stretches Zr–F |
| 511.0 | 19.6 | A | 568 | 4.8 | 0 1 99 | F 91%; stretches Zr–F |
| 513.6 | 19.5 | A | 56.0 | 0.5 | 4 4 93 | F 93%; stretches Zr–F |
| 519.8 | 19.2 | A | 54.8 | 0.5 | 53 3 44 | F 94%; stretches Zr–F |
| 523.7 | 19.1 | A | 52.5 | 0.4 | 72 1 26 | F 95%; stretches Zr–F |
| 565.4 | 17.7 | A | 14.9 | 0.1 | 100 0 0 | F 97%; stretches Zr–F |
| 569.7 | 17.6 | A | 69.1 | 0.6 | 0 97 3 | F 96%; stretches Zr–F |
| 606.3 | 16.5 | A | 7.31 | 0.1 | 97 0 3 | F 97%; stretches Zr–F |

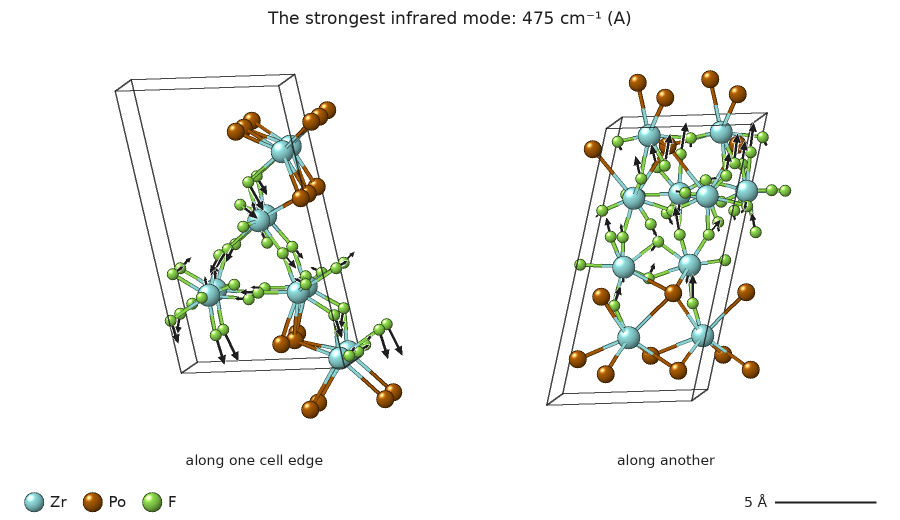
The strongest infrared mode of polymorph S2 of Zr5Po4F12, at 475 cm⁻¹ (A). Its kinetic energy and motion: F 79%, Zr 21%; stretches Zr–F. The arrows give the atoms' displacements, much enlarged and seen along two edges of the cell. Those under 15% of the largest are left out.

## The spectrum

A line's oscillator tensor is S(αβ) = 4π(e²/4πε₀) p(α) p(β)/V, with e²/4πε₀ = 14.400 eV Å and V = 827.95 Å³, times 521.47² to put it in cm⁻². With ε∞, from the permittivity's run, in the last row:

| cm⁻¹ | S xx | yy | zz | yz | xz | xy |
| --- | --- | --- | --- | --- | --- | --- |
| 33.7 | 8659 | 1 | 0 | 1 | -41 | -106 |
| 36.4 | 77 | 0 | 70 | 2 | 73 | 2 |
| 38.9 | 7484 | 4 | 19 | 8 | -375 | -165 |
| 42.0 | 237 | 259 | 322 | 289 | 276 | 248 |
| 45.5 | 6 | 5 | 72 | -18 | 21 | -5 |
| 56.0 | 3286 | 0 | 9 | 1 | 168 | 24 |
| 56.7 | 1975 | 12 | 66 | -28 | -362 | 153 |
| 57.6 | 153 | 40 | 498 | -141 | 276 | -78 |
| 59.3 | 2946 | 0 | 53 | 1 | -395 | -11 |
| 64.5 | 105 | 62 | 9 | -23 | 30 | -81 |
| 66.9 | 531 | 2 | 40 | -10 | 145 | -36 |
| 68.2 | 14 | 2 | 186 | -19 | -50 | 5 |
| 70.2 | 166 | 7 | 355 | -48 | 242 | -33 |
| 70.8 | 147 | 1 | 1 | 1 | -13 | -13 |
| 74.7 | 218 | 30 | 610 | -136 | -365 | 81 |
| 75.5 | 1180 | 3 | 87 | -16 | 321 | -58 |
| 79.3 | 220 | 104 | 776 | -284 | 413 | -151 |
| 80.6 | 2812 | 7 | 31 | -14 | -294 | 135 |
| 84.0 | 67 | 3 | 58 | -14 | -62 | 15 |
| 86.1 | 89 | 8 | 58 | 21 | -72 | -26 |
| 87.3 | 11 | 1 | 137 | 9 | 38 | 2 |
| 88.1 | 85 | 0 | 1 | 0 | 8 | -2 |
| 91.3 | 137 | 0 | 13 | 2 | 43 | 5 |
| 92.1 | 10 | 43 | 896 | 195 | 94 | 20 |
| 95.2 | 1746 | 0 | 4 | -1 | -86 | 11 |
| 99.8 | 3 | 0 | 8 | -1 | 5 | -1 |
| 103.2 | 3 | 19 | 766 | 122 | 48 | 8 |
| 109.9 | 11 | 1 | 705 | 29 | -89 | -4 |
| 114.1 | 351 | 0 | 4 | -1 | -37 | 6 |
| 114.6 | 0 | 1 | 611 | 28 | 13 | 1 |
| 117.4 | 4186 | 0 | 41 | -2 | -414 | 25 |
| 121.4 | 51 | 106 | 2205 | -482 | 335 | -73 |
| 125.2 | 592 | 363 | 13629 | -2224 | 2840 | -463 |
| 125.9 | 63895 | 1 | 162 | -9 | -3218 | 182 |
| 134.1 | 0 | 1462 | 19929 | -5398 | -75 | 20 |
| 141.4 | 23 | 1272 | 78 | 316 | 42 | 170 |
| 142.1 | 4 | 174 | 1209 | 458 | 66 | 25 |
| 143.4 | 1 | 931 | 229 | 462 | -15 | -30 |
| 144.8 | 10 | 28 | 259 | 85 | 50 | 16 |
| 145.8 | 345 | 505 | 4082 | 1436 | 1186 | 417 |
| 152.4 | 1407 | 331 | 366 | 348 | -718 | -682 |
| 155.8 | 9 | 1103 | 3820 | -2053 | 183 | -98 |
| 156.6 | 2 | 120 | 1135 | -369 | 43 | -14 |
| 160.0 | 626 | 457 | 1866 | -923 | 1080 | -535 |
| 161.2 | 1124 | 331 | 2503 | -911 | -1678 | 610 |
| 163.6 | 75 | 737 | 947 | 835 | 267 | 236 |
| 168.7 | 0 | 1042 | 8929 | 3051 | -41 | -14 |
| 175.7 | 214 | 605 | 909 | -742 | -441 | 360 |
| 176.8 | 2055 | 63 | 102 | -80 | 458 | -360 |
| 180.2 | 218 | 3494 | 3526 | 3510 | -876 | -872 |
| 181.0 | 7420 | 83 | 27 | 47 | 444 | 784 |
| 184.8 | 67 | 307 | 1099 | 580 | 271 | 143 |
| 190.7 | 8939 | 27 | 821 | -149 | 2709 | -493 |
| 191.3 | 4821 | 1000 | 1760 | -1327 | -2913 | 2196 |
| 192.9 | 110 | 79 | 5294 | -648 | 765 | -94 |
| 195.7 | 3965 | 4122 | 4268 | 4194 | -4114 | -4042 |
| 197.1 | 30797 | 107 | 424 | 212 | 3613 | 1811 |
| 198.2 | 8337 | 9 | 35 | -18 | -541 | 280 |
| 199.4 | 22 | 827 | 132 | 330 | -54 | -136 |
| 203.0 | 68 | 22 | 18 | -20 | 35 | -39 |
| 211.1 | 3304 | 18 | 7328 | 360 | 4921 | 241 |
| 211.2 | 17790 | 110 | 888 | 313 | -3974 | -1399 |
| 214.2 | 484 | 3333 | 1082 | -1899 | -724 | 1271 |
| 221.5 | 2 | 3518 | 67 | 484 | -12 | -90 |
| 227.7 | 30 | 209 | 5407 | -1063 | 401 | -79 |
| 233.3 | 4764 | 47 | 83 | -62 | -629 | 471 |
| 237.2 | 8441 | 125 | 16 | 45 | -367 | -1029 |
| 240.0 | 5 | 1105 | 152 | -410 | -27 | 73 |
| 243.8 | 5 | 9477 | 31 | 540 | 12 | 207 |
| 245.4 | 173 | 16651 | 6834 | 10668 | 1088 | 1698 |
| 245.5 | 6580 | 424 | 312 | 364 | 1434 | 1670 |
| 249.2 | 30689 | 633 | 23 | -121 | 846 | -4407 |
| 261.6 | 898 | 2676 | 73 | -442 | -256 | 1550 |
| 263.8 | 773 | 7284 | 262 | -1380 | -450 | 2373 |
| 267.4 | 17 | 42 | 6467 | 523 | -336 | -27 |
| 272.0 | 9593 | 154 | 141 | -148 | -1164 | 1216 |
| 276.6 | 174 | 4820 | 4 | -135 | -26 | 915 |
| 278.4 | 3286 | 5350 | 7 | 188 | -147 | -4193 |
| 286.5 | 2 | 716 | 9947 | 2669 | 155 | 42 |
| 291.3 | 19 | 5553 | 28 | -393 | -23 | 322 |
| 295.9 | 6735 | 2 | 37 | -9 | -496 | 120 |
| 299.1 | 4 | 177 | 30183 | 2310 | 330 | 25 |
| 310.8 | 0 | 4886 | 563 | 1658 | -10 | -31 |
| 313.7 | 13 | 4853 | 1377 | 2585 | -134 | -252 |
| 317.1 | 200 | 24275 | 17171 | 20416 | 1852 | 2202 |
| 317.9 | 1533 | 4836 | 3201 | 3934 | -2215 | -2723 |
| 325.3 | 1 | 627 | 170 | -327 | 14 | -28 |
| 330.1 | 447 | 24 | 1444 | -188 | -803 | 104 |
| 333.3 | 5762 | 43 | 11 | 22 | 257 | 500 |
| 335.4 | 438 | 203 | 2238 | -674 | 990 | -298 |
| 344.4 | 8750 | 148 | 218 | 179 | 1382 | 1137 |
| 344.9 | 37 | 8780 | 10752 | 9716 | -631 | -570 |
| 351.2 | 163 | 1713 | 2794 | 2188 | -676 | -529 |
| 360.3 | 1 | 3324 | 16480 | 7402 | -114 | -51 |
| 374.6 | 6641 | 1 | 4 | -2 | -167 | 94 |
| 378.5 | 4746 | 409 | 4678 | 1384 | 4712 | 1394 |
| 378.9 | 1633 | 1430 | 13494 | 4393 | -4694 | -1528 |
| 387.9 | 30 | 242 | 429 | 322 | 114 | 85 |
| 406.1 | 2635 | 131 | 0 | -2 | 7 | -588 |
| 409.8 | 71 | 5326 | 1795 | 3092 | 356 | 614 |
| 413.0 | 7908 | 109 | 8 | -29 | 248 | -929 |
| 416.6 | 242 | 230 | 0 | 4 | 4 | 236 |
| 423.9 | 67 | 33874 | 7748 | -16201 | -718 | 1502 |
| 435.2 | 20 | 23470 | 3749 | -9380 | 275 | -689 |
| 442.5 | 6947 | 424 | 945 | -633 | 2563 | -1717 |
| 450.5 | 3742 | 3371 | 2704 | -3019 | -3181 | 3552 |
| 452.8 | 54 | 27006 | 6007 | -12736 | 568 | -1204 |
| 463.2 | 3731 | 15 | 2713 | 203 | -3182 | -238 |
| 474.5 | 6435 | 25 | 7685 | -439 | 7032 | -402 |
| 475.4 | 14 | 303 | 245470 | 8626 | -1836 | -65 |
| 492.7 | 43109 | 378 | 505 | -437 | 4665 | -4035 |
| 495.2 | 10782 | 7864 | 421 | -1819 | -2130 | 9208 |
| 498.2 | 104835 | 210 | 294 | 249 | -5552 | -4693 |
| 504.4 | 6 | 171 | 78 | 115 | 22 | 33 |
| 505.2 | 0 | 427 | 31195 | -3648 | -110 | 13 |
| 506.2 | 109 | 2173 | 78992 | -13103 | 2941 | -488 |
| 511.0 | 0 | 416 | 68882 | -5350 | 100 | -8 |
| 513.6 | 239 | 265 | 6328 | -1296 | -1231 | 252 |
| 519.8 | 3527 | 203 | 2958 | 774 | -3230 | -845 |
| 523.7 | 4636 | 76 | 1693 | 360 | 2801 | 595 |
| 565.4 | 1809 | 5 | 0 | 0 | -2 | -97 |
| 569.7 | 0 | 8187 | 233 | -1382 | -7 | 39 |
| 606.3 | 865 | 3 | 22 | -9 | -139 | 54 |
| ε∞ | 13.310 | 4.579 | 5.371 | -0.297 | 0.006 | -0.006 |

Each line is a damped oscillator, which adds S/(ω₀² − ω² − iγω) to ε∞. A harmonic calculation gives no γ, so for drawing and tabulating the curves it is set to 3 cm⁻¹ plus 2% of ω₀, which is a setting and not a result. The peaks' heights rest on that, and their areas don't. With the complex index N = √ε, the reflectivity at normal incidence is |(N − 1)/(N + 1)|² and the absorption coefficient is 4πω Im N, with ω in cm⁻¹. Where a line is strong enough for its longitudinal frequency to lie well above it compared with the damping, the real part of the permittivity along its polarisation is negative over much of the range between the two, so light of that polarisation is strongly reflected there (a reststrahlen band), with a peak reflectivity that depends on the assumed damping. The permittivity has off-diagonal entries, which mix the polarisations, so these curves from its diagonal are approximate.

| cm⁻¹ | ε xx (real, imaginary) | ε yy (real, imaginary) | ε zz (real, imaginary) | Reflectivity along x, y, z (%) | Mean absorption (cm⁻¹) |
| --- | --- | --- | --- | --- | --- |
| 8 | 39.59, 0.38 | 7.60, 0.01 | 13.86, 0.02 | 52.7 21.9 33.2 | 1.16 |
| 16 | 42.39, 1.06 | 7.64, 0.01 | 13.97, 0.05 | 53.8 22.0 33.4 | 6.07 |
| 24 | 50.22, 3.35 | 7.71, 0.03 | 14.20, 0.09 | 56.7 22.1 33.7 | 25.5 |
| 32 | 79.69, 41.92 | 7.87, 0.08 | 14.71, 0.25 | 66.3 22.5 34.4 | 311 |
| 40 | -8.65, 43.58 | 8.40, 0.82 | 15.24, 1.34 | 68.6 23.9 35.2 | 916 |
| 48 | 16.83, 5.32 | 7.19, 0.20 | 14.06, 0.61 | 38.4 20.9 33.5 | 153 |
| 56 | 25.76, 27.30 | 7.59, 0.23 | 15.68, 1.99 | 54.8 21.9 35.9 | 638 |
| 64 | 12.71, 5.73 | 7.60, 0.29 | 14.91, 0.92 | 34.3 21.9 34.7 | 256 |
| 72 | 20.05, 4.24 | 7.68, 0.15 | 15.23, 2.20 | 41.0 22.1 35.4 | 235 |
| 80 | 20.64, 9.73 | 7.62, 0.36 | 13.77, 2.88 | 43.7 21.9 33.8 | 501 |
| 88 | 21.14, 2.67 | 7.79, 0.13 | 15.37, 1.60 | 41.5 22.3 35.4 | 190 |
| 96 | 23.18, 4.89 | 7.93, 0.12 | 15.50, 1.38 | 43.7 22.7 35.5 | 282 |
| 104 | 28.47, 2.41 | 8.17, 0.15 | 17.35, 2.51 | 46.9 23.2 37.9 | 241 |
| 112 | 37.76, 5.65 | 8.51, 0.17 | 19.99, 3.17 | 52.1 24.0 40.6 | 395 |
| 120 | 50.51, 21.01 | 9.06, 0.46 | 26.69, 8.71 | 58.7 25.2 47.1 | 1185 |
| 128 | -27.88, 57.92 | 9.27, 0.88 | 12.27, 15.64 | 76.9 25.7 44.5 | 4762 |
| 136 | -4.38, 6.96 | 8.73, 2.11 | -2.28, 20.40 | 53.8 25.3 56.2 | 3555 |
| 144 | 6.88, 3.13 | 7.54, 2.95 | 5.88, 8.33 | 22.9 23.9 32.8 | 1556 |
| 152 | 11.90, 3.39 | 8.35, 1.59 | 8.65, 5.40 | 31.5 24.1 29.2 | 1044 |
| 160 | 14.94, 3.32 | 8.05, 2.04 | 7.72, 8.48 | 35.4 23.9 33.6 | 1443 |
| 168 | 18.09, 2.31 | 8.15, 1.91 | 7.21, 10.31 | 38.6 24.0 36.7 | 1578 |
| 176 | 23.31, 5.92 | 9.10, 2.32 | 6.06, 4.57 | 44.0 26.2 24.3 | 1374 |
| 184 | 22.38, 8.60 | 7.17, 2.33 | 6.97, 4.33 | 44.4 22.3 25.1 | 1625 |
| 192 | 25.31, 21.00 | 8.76, 2.95 | 8.24, 8.32 | 51.7 26.1 33.6 | 3021 |
| 200 | -1.21, 22.58 | 6.29, 2.48 | 4.30, 3.67 | 56.6 20.6 19.7 | 3987 |
| 208 | 10.24, 11.94 | 8.32, 1.45 | 8.42, 4.38 | 39.8 24.0 27.3 | 2299 |
| 216 | 2.20, 7.23 | 8.10, 3.00 | 4.55, 3.35 | 31.9 25.0 19.1 | 2622 |
| 224 | 9.29, 3.17 | 7.59, 2.56 | 7.58, 2.69 | 27.3 23.5 23.6 | 1362 |
| 232 | 14.36, 6.15 | 10.06, 2.03 | 6.23, 2.28 | 36.4 27.7 20.2 | 1517 |
| 240 | 12.89, 8.06 | 13.54, 6.86 | 8.66, 2.17 | 36.7 36.2 25.2 | 2359 |
| 248 | 10.74, 18.14 | 1.09, 9.42 | 6.49, 3.25 | 46.9 39.0 22.3 | 5135 |
| 256 | 2.63, 5.51 | 4.63, 3.23 | 8.34, 1.36 | 25.9 18.9 24.0 | 2428 |
| 264 | 7.32, 3.36 | 4.45, 5.52 | 10.24, 2.68 | 24.0 25.5 28.4 | 2401 |
| 272 | 8.06, 5.72 | 5.57, 3.23 | 8.84, 2.42 | 29.0 20.6 25.7 | 2298 |
| 280 | 6.99, 2.96 | 3.68, 4.34 | 11.53, 2.53 | 22.8 21.4 30.4 | 2253 |
| 288 | 9.15, 1.61 | 5.24, 3.00 | 10.92, 5.73 | 25.8 19.4 32.3 | 2096 |
| 296 | 9.36, 3.18 | 5.03, 2.28 | 12.95, 9.13 | 27.4 17.4 37.9 | 2742 |
| 304 | 9.43, 1.13 | 7.70, 2.57 | 4.12, 6.56 | 26.1 23.7 28.5 | 2532 |
| 312 | 10.83, 0.89 | 8.96, 7.89 | 8.19, 5.42 | 28.6 33.4 28.6 | 2953 |
| 320 | 11.42, 1.18 | -1.13, 8.59 | 3.42, 6.40 | 29.7 42.7 28.2 | 5059 |
| 328 | 12.58, 1.61 | 0.62, 2.45 | 5.59, 2.71 | 31.6 16.9 19.5 | 2420 |
| 336 | 11.75, 2.52 | 2.94, 1.69 | 7.33, 2.78 | 30.7 10.5 23.2 | 1895 |
| 344 | 11.44, 3.24 | 3.49, 3.35 | 8.04, 4.66 | 30.7 17.7 27.2 | 3007 |
| 352 | 10.88, 1.29 | 2.46, 1.98 | 7.38, 3.74 | 28.8 10.7 24.7 | 2145 |
| 360 | 12.08, 0.83 | 3.04, 1.64 | 7.00, 5.75 | 30.7 10.6 27.9 | 2397 |
| 368 | 13.25, 1.34 | 3.47, 0.84 | 6.40, 2.87 | 32.5 9.8 21.5 | 1481 |
| 376 | 12.53, 3.18 | 4.30, 0.88 | 8.06, 4.54 | 32.3 12.8 27.1 | 2248 |
| 384 | 11.32, 1.52 | 4.60, 0.77 | 5.09, 3.09 | 29.6 13.7 19.3 | 1708 |
| 392 | 12.37, 0.79 | 5.39, 0.72 | 6.69, 1.39 | 31.1 16.1 20.2 | 876 |
| 400 | 13.35, 0.96 | 6.43, 1.04 | 8.20, 1.09 | 32.6 19.3 23.5 | 882 |
| 408 | 13.66, 1.88 | 7.43, 2.35 | 9.46, 1.39 | 33.2 22.9 26.3 | 1546 |
| 416 | 12.55, 1.91 | 8.24, 3.67 | 10.59, 1.67 | 31.7 26.1 28.4 | 2003 |
| 424 | 13.22, 0.93 | 5.86, 8.46 | 11.19, 2.85 | 32.4 33.0 30.1 | 3622 |
| 432 | 14.22, 0.95 | 3.49, 6.48 | 12.06, 2.51 | 33.8 28.4 31.2 | 3395 |
| 440 | 14.93, 1.87 | 1.24, 4.77 | 13.63, 2.80 | 34.9 25.6 33.5 | 3641 |
| 448 | 14.54, 2.02 | 2.94, 4.89 | 16.29, 4.02 | 34.5 23.4 37.2 | 3629 |
| 456 | 15.11, 1.71 | -0.99, 4.86 | 18.95, 6.01 | 35.1 35.8 40.6 | 5015 |
| 464 | 16.14, 2.19 | -0.21, 1.67 | 25.12, 11.46 | 36.4 22.0 47.2 | 4593 |
| 472 | 17.51, 3.00 | 1.03, 0.91 | 25.99, 34.34 | 38.2 4.0 57.9 | 7302 |
| 480 | 19.26, 4.32 | 1.86, 0.72 | -10.46, 29.24 | 40.3 3.8 66.6 | 10664 |
| 488 | 22.57, 10.27 | 2.57, 0.98 | -4.67, 11.45 | 45.2 7.0 54.6 | 8734 |
| 496 | 13.44, 21.81 | 2.18, 1.67 | 3.95, 10.76 | 50.1 8.8 38.3 | 10255 |
| 504 | 0.04, 11.55 | 1.94, 1.08 | 5.25, 22.57 | 44.6 5.5 52.5 | 12173 |
| 512 | 3.26, 4.34 | 1.99, 0.66 | -12.23, 21.32 | 21.3 4.0 67.5 | 11929 |
| 520 | 5.57, 2.90 | 2.29, 0.37 | -13.22, 8.51 | 19.8 4.5 76.4 | 9848 |
| 528 | 6.36, 1.75 | 2.57, 0.24 | -9.31, 3.83 | 19.8 5.5 80.0 | 7813 |
| 536 | 7.50, 0.94 | 2.82, 0.19 | -6.42, 2.11 | 21.9 6.5 80.9 | 6276 |
| 544 | 8.36, 0.62 | 3.04, 0.19 | -4.49, 1.36 | 23.7 7.4 79.9 | 5247 |
| 552 | 9.01, 0.48 | 3.27, 0.23 | -3.12, 0.97 | 25.1 8.4 77.5 | 4468 |
| 560 | 9.49, 0.47 | 3.52, 0.44 | -2.10, 0.73 | 26.0 9.5 73.2 | 3904 |
| 568 | 9.68, 0.46 | 3.35, 1.02 | -1.32, 0.60 | 26.4 9.7 65.8 | 3629 |
| 576 | 9.95, 0.28 | 2.72, 0.62 | -0.71, 0.47 | 26.9 6.6 55.0 | 2686 |
| 584 | 10.23, 0.21 | 2.90, 0.25 | -0.18, 0.39 | 27.4 6.8 34.2 | 1610 |
| 592 | 10.47, 0.18 | 3.07, 0.14 | 0.26, 0.32 | 27.9 7.5 9.8 | 857 |
| 600 | 10.67, 0.19 | 3.20, 0.09 | 0.64, 0.28 | 28.2 8.0 1.9 | 565 |
| 608 | 10.77, 0.21 | 3.30, 0.07 | 0.96, 0.24 | 28.4 8.4 0.4 | 439 |
| 616 | 10.89, 0.14 | 3.38, 0.06 | 1.24, 0.21 | 28.6 8.7 0.5 | 334 |
| 624 | 11.03, 0.10 | 3.45, 0.05 | 1.50, 0.18 | 28.9 9.0 1.1 | 271 |
| 632 | 11.16, 0.09 | 3.51, 0.04 | 1.72, 0.16 | 29.1 9.2 1.9 | 229 |
| 640 | 11.27, 0.08 | 3.56, 0.04 | 1.92, 0.15 | 29.3 9.4 2.7 | 198 |
| 648 | 11.36, 0.07 | 3.61, 0.03 | 2.10, 0.13 | 29.4 9.6 3.4 | 174 |
| 656 | 11.45, 0.06 | 3.65, 0.03 | 2.26, 0.12 | 29.6 9.8 4.1 | 155 |
| 664 | 11.53, 0.06 | 3.69, 0.03 | 2.41, 0.11 | 29.7 9.9 4.7 | 139 |
| 672 | 11.61, 0.05 | 3.72, 0.02 | 2.55, 0.10 | 29.8 10.1 5.3 | 126 |
| 680 | 11.67, 0.05 | 3.76, 0.02 | 2.67, 0.09 | 29.9 10.2 5.8 | 115 |
| 688 | 11.74, 0.04 | 3.79, 0.02 | 2.79, 0.08 | 30.0 10.3 6.3 | 106 |
| 696 | 11.80, 0.04 | 3.81, 0.02 | 2.89, 0.08 | 30.1 10.4 6.7 | 97.9 |
| 704 | 11.85, 0.04 | 3.84, 0.02 | 2.99, 0.07 | 30.2 10.5 7.2 | 90.8 |

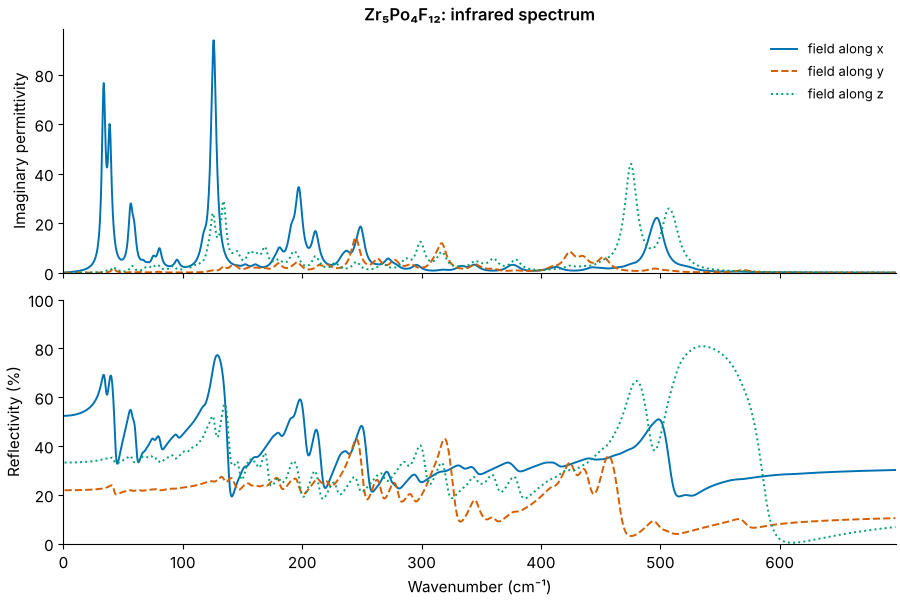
The imaginary permittivity (top) and the reflectivity at normal incidence (bottom) of polymorph S2 of Zr5Po4F12, for light polarised along each Cartesian axis. Each line has an assumed width of 3 cm⁻¹ plus 2% of its frequency.

Without damping, the widest bands of negative permittivity are 126–139 cm⁻¹ along x; 453–467 cm⁻¹ along y; 520–587 cm⁻¹ along z.

## Error bars

The whole strength is 11912 ± 807 km/mol per formula unit. Worked out again, it changes by 807.0 with the Born charges raised by the program's estimate of their error.

The error bars are numerical, and rounded up. They leave out the functional's own error, which is usually the larger, and all effects of temperature.

## Limits

Widths are assumed. Overtones, combinations, free carriers and the shifts that a powder's grains cause are left out.
